# The melt: density, structure, diffusion, conductivity and viscosity: Ba4SnW3O14, polymorph S1

The nominal charges in Ba4SnW3O14 are Ba +2, Sn +2, W +6 and O -2.

Classical molecular dynamics of the melt in a learned interatomic potential, with diffusion from mean squared displacements and viscosity from the Green–Kubo relation. A melt has no memory of a polymorph, so this holds for the composition. The box holds 264 atoms for 82 ps, so the melt cannot part into two liquids or lose a gas as a real one might, and diffusion in so small a box is somewhat too slow. The nuclei are classical, and the potential has no explicit electrons.

A box of 264 atoms was melted at 2120 K and drawn out into a cube. Copies were run at 1.05, 1.2 and 1.35 times 1230 K, a working value that was set from the runs on polymorph S1 and is not a melting point. Each settled for 12 ps and was measured for 20 ps at zero pressure, and then ran for 50 ps at its mean volume with a weak thermostat. The time step was 2 fs.

A run is left out if it swelled to over 2.5 times the volume of the crystal at rest, as when something boils off, or if its volume drifted steadily by over 6% from the first three tenths of the measured stretch to the last three. So is any run hotter than one that swelled.

| T (K) | Volume over the crystal's | Drift (%) | Kept |
| --- | --- | --- | --- |
| 1290 | 1.35 ± 0.01 | 0.1 | yes |
| 1480 | 1.40 ± 0.02 | 3.1 | yes |
| 1660 | 1.41 ± 0.02 | -3.2 | yes |

At 1480 and 1660 K the volume still changed by over 3%, so the values there are rough.

## Density and heat capacity

The enthalpy is measured from the crystal at rest, whose volume is 15.12 Å³ per atom. Errors are from five blocks, and are doubled, since a melt's blocks are correlated. The density is 1.66054 × 65.615/V, where 65.615 is the mean atomic mass.

| T set (K) | T found (K) | Enthalpy (meV/atom) | V (Å³/atom) | Density (g/cm³) |
| --- | --- | --- | --- | --- |
| 1290 | 1278 | 441.1 ± 7.8 | 20.40 ± 0.11 | 5.340 ± 0.028 |
| 1480 | 1479 | 509.6 ± 7.5 | 21.11 ± 0.24 | 5.162 ± 0.060 |
| 1660 | 1646 | 563.4 ± 12.0 | 21.34 ± 0.35 | 5.107 ± 0.083 |

A melt that is still settling, or boiling, shows a drift. These are successive tenths of each measured stretch, as the enthalpy and V.

| Tenth | 1290 K | 1480 K | 1660 K |
| --- | --- | --- | --- |
| 1 | 438.8, 20.63 | 488.7, 20.73 | 590.0, 21.66 |
| 2 | 444.0, 20.49 | 503.9, 20.87 | 572.9, 21.56 |
| 3 | 438.4, 20.33 | 510.6, 20.76 | 571.3, 21.71 |
| 4 | 438.0, 20.37 | 520.0, 21.03 | 570.9, 21.52 |
| 5 | 435.7, 20.27 | 521.3, 21.05 | 567.0, 21.86 |
| 6 | 433.6, 20.21 | 514.5, 21.15 | 556.5, 21.36 |
| 7 | 423.9, 20.23 | 516.0, 21.16 | 543.2, 20.84 |
| 8 | 446.8, 20.59 | 500.7, 21.31 | 550.1, 20.76 |
| 9 | 462.5, 20.60 | 507.4, 21.67 | 554.7, 20.94 |
| 10 | 449.2, 20.32 | 513.3, 21.31 | 557.5, 21.16 |

A straight line's slope is Σ (T − T̄) y / Σ (T − T̄)², with the temperatures found, and its error is from the points' errors or their scatter, whichever is larger. With y = ln V the expansion is 8.35/67905 = 123 ± 45 × 10⁻⁶/K, and with y the enthalpy the heat capacity is 22592/67905 = 0.3327 meV/K per atom, or 3.86 ± 0.44 k.

## Structure

g(r) is the density of one element's atoms at a distance r from another's, over their mean density. It was gathered in steps of 0.05 Å, and is printed in steps of 0.1 Å from the first that isn't empty.

At 1290 K:

| r (Å) | O–O | O–Sn | O–Ba | O–W | Sn–Sn | Sn–Ba | Sn–W | Ba–Ba | Ba–W | W–W |
| --- | --- | --- | --- | --- | --- | --- | --- | --- | --- | --- |
| 1.65 | 0 | 0 | 0 | 1.51 | 0 | 0 | 0 | 0 | 0 | 0 |
| 1.75 | 0 | 0.02 | 0 | 14.40 | 0 | 0 | 0 | 0 | 0 | 0 |
| 1.85 | 0 | 0.63 | 0 | 12.69 | 0 | 0 | 0 | 0 | 0 | 0 |
| 1.95 | 0 | 3.36 | 0 | 3.07 | 0 | 0 | 0 | 0 | 0 | 0 |
| 2.05 | 0 | 4.91 | 0 | 0.92 | 0 | 0 | 0 | 0 | 0 | 0 |
| 2.15 | 0 | 3.63 | 0.03 | 0.38 | 0 | 0 | 0 | 0 | 0 | 0 |
| 2.25 | 0.02 | 2.05 | 0.17 | 0.20 | 0 | 0 | 0 | 0 | 0 | 0 |
| 2.35 | 0.13 | 1.00 | 0.80 | 0.15 | 0 | 0 | 0 | 0 | 0 | 0 |
| 2.45 | 0.41 | 0.57 | 1.89 | 0.10 | 0 | 0 | 0 | 0 | 0 | 0 |
| 2.55 | 0.90 | 0.47 | 2.90 | 0.09 | 0 | 0 | 0 | 0 | 0 | 0 |
| 2.65 | 1.46 | 0.35 | 3.29 | 0.09 | 0.07 | 0 | 0 | 0 | 0 | 0 |
| 2.75 | 2.01 | 0.33 | 3.14 | 0.07 | 0 | 0 | 0 | 0 | 0 | 0 |
| 2.85 | 2.37 | 0.38 | 2.62 | 0.10 | 0.47 | 0.01 | 0.03 | 0 | 0 | 0 |
| 2.95 | 2.32 | 0.40 | 1.99 | 0.12 | 1.09 | 0 | 0.08 | 0 | 0 | 0.01 |
| 3.05 | 1.89 | 0.45 | 1.62 | 0.15 | 1.94 | 0.06 | 0.48 | 0 | 0.01 | 0.03 |
| 3.15 | 1.43 | 0.52 | 1.31 | 0.18 | 3.74 | 0.23 | 0.89 | 0 | 0.08 | 0.04 |
| 3.25 | 1.16 | 0.51 | 1.00 | 0.25 | 4.19 | 0.46 | 1.05 | 0.01 | 0.28 | 0.09 |
| 3.35 | 1.01 | 0.55 | 0.81 | 0.28 | 4.03 | 1.03 | 1.09 | 0.01 | 0.92 | 0.08 |
| 3.45 | 0.93 | 0.65 | 0.74 | 0.37 | 4.72 | 1.66 | 1.13 | 0.03 | 1.91 | 0.09 |
| 3.55 | 0.94 | 0.77 | 0.63 | 0.44 | 3.93 | 2.19 | 0.96 | 0.10 | 2.92 | 0.12 |
| 3.65 | 0.91 | 0.76 | 0.58 | 0.54 | 4.19 | 2.49 | 1.03 | 0.25 | 3.54 | 0.26 |
| 3.75 | 0.87 | 0.85 | 0.58 | 0.58 | 3.66 | 2.75 | 1.24 | 0.44 | 3.58 | 0.33 |
| 3.85 | 0.85 | 0.85 | 0.57 | 0.70 | 3.02 | 2.72 | 1.16 | 0.65 | 3.40 | 0.41 |
| 3.95 | 0.78 | 0.88 | 0.59 | 0.83 | 2.32 | 2.61 | 1.20 | 0.92 | 3.25 | 0.47 |
| 4.05 | 0.76 | 0.90 | 0.62 | 0.87 | 1.94 | 2.45 | 1.08 | 1.24 | 3.17 | 0.63 |
| 4.15 | 0.72 | 0.96 | 0.65 | 0.97 | 1.50 | 2.19 | 0.94 | 1.50 | 2.82 | 0.61 |
| 4.25 | 0.72 | 1.07 | 0.74 | 1.07 | 0.95 | 1.86 | 0.80 | 1.71 | 2.54 | 0.85 |
| 4.35 | 0.75 | 1.06 | 0.80 | 1.10 | 0.83 | 1.71 | 0.96 | 1.72 | 2.15 | 0.84 |
| 4.45 | 0.78 | 1.10 | 0.90 | 1.18 | 0.79 | 1.51 | 0.90 | 1.85 | 1.65 | 0.96 |
| 4.55 | 0.80 | 1.08 | 0.98 | 1.20 | 0.60 | 1.26 | 0.79 | 1.85 | 1.23 | 1.03 |
| 4.65 | 0.81 | 1.12 | 1.09 | 1.25 | 0.70 | 1.10 | 0.80 | 1.75 | 0.93 | 0.97 |
| 4.75 | 0.85 | 1.11 | 1.20 | 1.21 | 0.44 | 0.84 | 0.71 | 1.67 | 0.69 | 1.03 |
| 4.85 | 0.90 | 1.07 | 1.28 | 1.20 | 0.56 | 0.81 | 0.82 | 1.47 | 0.60 | 1.17 |
| 4.95 | 0.95 | 1.10 | 1.32 | 1.20 | 0.56 | 0.72 | 0.74 | 1.32 | 0.46 | 1.20 |
| 5.05 | 1.00 | 1.04 | 1.34 | 1.14 | 0.62 | 0.67 | 0.75 | 1.20 | 0.35 | 1.13 |
| 5.15 | 1.06 | 1.03 | 1.34 | 1.10 | 0.50 | 0.63 | 0.72 | 1.15 | 0.35 | 1.20 |
| 5.25 | 1.10 | 0.99 | 1.34 | 1.05 | 0.59 | 0.61 | 0.82 | 0.97 | 0.34 | 1.24 |
| 5.35 | 1.12 | 0.96 | 1.24 | 1.04 | 0.60 | 0.56 | 0.92 | 0.89 | 0.35 | 1.25 |
| 5.45 | 1.14 | 1.00 | 1.15 | 1.01 | 0.59 | 0.62 | 0.86 | 0.87 | 0.31 | 1.31 |
| 5.55 | 1.15 | 1.00 | 1.06 | 0.98 | 0.63 | 0.59 | 0.95 | 0.80 | 0.36 | 1.34 |
| 5.65 | 1.14 | 1.00 | 1.01 | 0.98 | 0.73 | 0.54 | 0.88 | 0.76 | 0.36 | 1.29 |
| 5.75 | 1.16 | 0.99 | 0.90 | 1.01 | 0.66 | 0.65 | 0.97 | 0.74 | 0.37 | 1.41 |
| 5.85 | 1.14 | 0.99 | 0.87 | 1.03 | 0.82 | 0.64 | 1.03 | 0.80 | 0.42 | 1.35 |
| 5.95 | 1.11 | 1.00 | 0.85 | 1.07 | 0.69 | 0.70 | 1.06 | 0.72 | 0.43 | 1.50 |

At 1480 K:

| r (Å) | O–O | O–Sn | O–Ba | O–W | Sn–Sn | Sn–Ba | Sn–W | Ba–Ba | Ba–W | W–W |
| --- | --- | --- | --- | --- | --- | --- | --- | --- | --- | --- |
| 1.65 | 0 | 0 | 0 | 1.68 | 0 | 0 | 0 | 0 | 0 | 0 |
| 1.75 | 0 | 0.02 | 0 | 14.80 | 0 | 0 | 0 | 0 | 0 | 0 |
| 1.85 | 0 | 0.85 | 0 | 12.88 | 0 | 0 | 0 | 0 | 0 | 0 |
| 1.95 | 0 | 3.36 | 0 | 3.29 | 0 | 0 | 0 | 0 | 0 | 0 |
| 2.05 | 0 | 4.74 | 0 | 0.91 | 0 | 0 | 0 | 0 | 0 | 0 |
| 2.15 | 0 | 3.57 | 0.04 | 0.37 | 0 | 0 | 0 | 0 | 0 | 0 |
| 2.25 | 0.04 | 2.11 | 0.30 | 0.23 | 0 | 0 | 0 | 0 | 0 | 0 |
| 2.35 | 0.15 | 1.11 | 0.99 | 0.14 | 0 | 0 | 0 | 0 | 0 | 0 |
| 2.45 | 0.45 | 0.67 | 2.00 | 0.08 | 0 | 0 | 0 | 0 | 0 | 0 |
| 2.55 | 0.89 | 0.50 | 2.82 | 0.07 | 0 | 0 | 0 | 0 | 0 | 0 |
| 2.65 | 1.44 | 0.43 | 3.12 | 0.08 | 0.07 | 0 | 0 | 0 | 0 | 0 |
| 2.75 | 2.03 | 0.41 | 2.91 | 0.07 | 0.26 | 0 | 0.01 | 0 | 0 | 0 |
| 2.85 | 2.34 | 0.46 | 2.50 | 0.10 | 0.67 | 0 | 0.07 | 0 | 0 | 0 |
| 2.95 | 2.32 | 0.46 | 2.03 | 0.11 | 1.64 | 0.01 | 0.19 | 0 | 0 | 0.02 |
| 3.05 | 1.89 | 0.49 | 1.62 | 0.14 | 2.90 | 0.07 | 0.42 | 0 | 0.02 | 0.04 |
| 3.15 | 1.40 | 0.53 | 1.29 | 0.19 | 3.43 | 0.31 | 0.56 | 0 | 0.14 | 0.09 |
| 3.25 | 1.14 | 0.59 | 0.99 | 0.21 | 4.57 | 0.59 | 0.96 | 0.01 | 0.41 | 0.07 |
| 3.35 | 0.97 | 0.64 | 0.87 | 0.27 | 4.39 | 1.08 | 0.92 | 0.02 | 1.03 | 0.13 |
| 3.45 | 0.95 | 0.75 | 0.75 | 0.34 | 4.25 | 1.76 | 1.04 | 0.09 | 1.97 | 0.09 |
| 3.55 | 0.88 | 0.71 | 0.68 | 0.41 | 3.64 | 2.15 | 1.09 | 0.10 | 2.83 | 0.10 |
| 3.65 | 0.84 | 0.74 | 0.63 | 0.49 | 3.88 | 2.50 | 1.06 | 0.26 | 3.22 | 0.16 |
| 3.75 | 0.84 | 0.77 | 0.62 | 0.59 | 3.47 | 2.51 | 1.12 | 0.46 | 3.35 | 0.23 |
| 3.85 | 0.86 | 0.87 | 0.62 | 0.65 | 2.96 | 2.60 | 1.21 | 0.69 | 3.39 | 0.32 |
| 3.95 | 0.80 | 0.92 | 0.61 | 0.75 | 2.78 | 2.59 | 1.24 | 0.89 | 3.21 | 0.42 |
| 4.05 | 0.77 | 0.98 | 0.64 | 0.82 | 1.47 | 2.27 | 1.10 | 1.15 | 3.07 | 0.55 |
| 4.15 | 0.76 | 0.99 | 0.67 | 0.89 | 1.46 | 2.23 | 1.15 | 1.39 | 2.88 | 0.52 |
| 4.25 | 0.76 | 1.00 | 0.72 | 1.01 | 0.93 | 1.82 | 1.12 | 1.47 | 2.58 | 0.62 |
| 4.35 | 0.76 | 0.99 | 0.79 | 1.09 | 0.86 | 1.62 | 1.01 | 1.58 | 2.10 | 0.69 |
| 4.45 | 0.78 | 1.09 | 0.90 | 1.17 | 0.97 | 1.33 | 0.96 | 1.63 | 1.84 | 0.84 |
| 4.55 | 0.80 | 1.08 | 0.98 | 1.21 | 0.69 | 1.32 | 0.96 | 1.68 | 1.35 | 1.00 |
| 4.65 | 0.84 | 1.08 | 1.11 | 1.20 | 0.77 | 1.11 | 0.99 | 1.71 | 1.00 | 1.03 |
| 4.75 | 0.88 | 1.08 | 1.16 | 1.19 | 0.72 | 0.94 | 0.93 | 1.54 | 0.82 | 1.00 |
| 4.85 | 0.90 | 1.06 | 1.28 | 1.19 | 0.40 | 0.82 | 0.81 | 1.52 | 0.59 | 1.09 |
| 4.95 | 0.97 | 1.05 | 1.31 | 1.19 | 0.54 | 0.56 | 0.85 | 1.34 | 0.54 | 1.12 |
| 5.05 | 1.00 | 1.06 | 1.34 | 1.14 | 0.64 | 0.60 | 0.80 | 1.33 | 0.46 | 1.11 |
| 5.15 | 1.04 | 1.00 | 1.35 | 1.13 | 0.59 | 0.58 | 0.78 | 1.15 | 0.42 | 1.17 |
| 5.25 | 1.08 | 1.03 | 1.32 | 1.07 | 0.55 | 0.58 | 0.82 | 1.08 | 0.40 | 1.20 |
| 5.35 | 1.10 | 1.03 | 1.26 | 1.03 | 0.45 | 0.47 | 0.82 | 1.00 | 0.38 | 1.22 |
| 5.45 | 1.09 | 0.98 | 1.20 | 1.03 | 0.68 | 0.50 | 0.81 | 0.94 | 0.39 | 1.30 |
| 5.55 | 1.13 | 1.02 | 1.08 | 1.02 | 0.56 | 0.56 | 0.82 | 0.90 | 0.37 | 1.26 |
| 5.65 | 1.12 | 1.00 | 0.98 | 1.02 | 0.66 | 0.55 | 0.94 | 0.80 | 0.35 | 1.37 |
| 5.75 | 1.12 | 1.03 | 0.92 | 1.03 | 0.57 | 0.61 | 0.92 | 0.83 | 0.36 | 1.28 |
| 5.85 | 1.13 | 1.02 | 0.87 | 1.04 | 0.47 | 0.64 | 0.95 | 0.77 | 0.43 | 1.48 |
| 5.95 | 1.10 | 1.04 | 0.84 | 1.06 | 0.91 | 0.71 | 0.99 | 0.79 | 0.41 | 1.50 |

At 1660 K:

| r (Å) | O–O | O–Sn | O–Ba | O–W | Sn–Sn | Sn–Ba | Sn–W | Ba–Ba | Ba–W | W–W |
| --- | --- | --- | --- | --- | --- | --- | --- | --- | --- | --- |
| 1.55 | 0 | 0 | 0 | 0.01 | 0 | 0 | 0 | 0 | 0 | 0 |
| 1.65 | 0 | 0 | 0 | 1.91 | 0 | 0 | 0 | 0 | 0 | 0 |
| 1.75 | 0 | 0.08 | 0 | 14.65 | 0 | 0 | 0 | 0 | 0 | 0 |
| 1.85 | 0 | 1.16 | 0 | 12.88 | 0 | 0 | 0 | 0 | 0 | 0 |
| 1.95 | 0 | 3.40 | 0 | 3.39 | 0 | 0 | 0 | 0 | 0 | 0 |
| 2.05 | 0 | 4.13 | 0 | 0.97 | 0 | 0 | 0 | 0 | 0 | 0 |
| 2.15 | 0.01 | 3.27 | 0.07 | 0.35 | 0 | 0 | 0 | 0 | 0 | 0 |
| 2.25 | 0.05 | 1.81 | 0.41 | 0.21 | 0 | 0 | 0 | 0 | 0 | 0 |
| 2.35 | 0.19 | 1.14 | 1.06 | 0.13 | 0 | 0 | 0 | 0 | 0 | 0 |
| 2.45 | 0.48 | 0.76 | 2.03 | 0.10 | 0 | 0 | 0 | 0 | 0 | 0 |
| 2.55 | 0.89 | 0.60 | 2.81 | 0.09 | 0 | 0 | 0 | 0 | 0 | 0 |
| 2.65 | 1.49 | 0.42 | 3.05 | 0.09 | 0.07 | 0 | 0 | 0 | 0 | 0 |
| 2.75 | 1.96 | 0.50 | 2.82 | 0.10 | 0.84 | 0 | 0.01 | 0 | 0 | 0 |
| 2.85 | 2.33 | 0.37 | 2.46 | 0.12 | 0.98 | 0 | 0.06 | 0 | 0 | 0 |
| 2.95 | 2.27 | 0.49 | 1.92 | 0.14 | 1.99 | 0.04 | 0.14 | 0 | 0 | 0.01 |
| 3.05 | 1.88 | 0.49 | 1.60 | 0.16 | 3.09 | 0.09 | 0.29 | 0 | 0.04 | 0.06 |
| 3.15 | 1.45 | 0.55 | 1.29 | 0.19 | 3.16 | 0.31 | 0.55 | 0.01 | 0.16 | 0.10 |
| 3.25 | 1.17 | 0.61 | 1.05 | 0.25 | 3.82 | 0.65 | 0.78 | 0.03 | 0.49 | 0.11 |
| 3.35 | 1.02 | 0.57 | 0.84 | 0.31 | 3.99 | 0.90 | 0.92 | 0.06 | 1.19 | 0.14 |
| 3.45 | 0.92 | 0.65 | 0.77 | 0.35 | 3.64 | 1.70 | 0.89 | 0.09 | 1.95 | 0.13 |
| 3.55 | 0.87 | 0.71 | 0.68 | 0.44 | 3.95 | 1.96 | 1.04 | 0.18 | 2.73 | 0.21 |
| 3.65 | 0.87 | 0.71 | 0.68 | 0.54 | 3.74 | 2.38 | 1.24 | 0.35 | 3.21 | 0.25 |
| 3.75 | 0.86 | 0.74 | 0.64 | 0.61 | 2.38 | 2.46 | 1.30 | 0.55 | 3.28 | 0.23 |
| 3.85 | 0.84 | 0.83 | 0.61 | 0.66 | 2.93 | 2.23 | 1.19 | 0.69 | 3.25 | 0.38 |
| 3.95 | 0.81 | 0.82 | 0.63 | 0.76 | 2.23 | 2.50 | 1.21 | 0.93 | 3.10 | 0.41 |
| 4.05 | 0.79 | 0.88 | 0.68 | 0.85 | 1.64 | 2.31 | 1.21 | 1.20 | 3.02 | 0.54 |
| 4.15 | 0.77 | 0.93 | 0.70 | 0.94 | 1.82 | 2.15 | 1.14 | 1.43 | 2.80 | 0.66 |
| 4.25 | 0.73 | 0.97 | 0.76 | 1.04 | 1.35 | 1.86 | 1.02 | 1.55 | 2.52 | 0.81 |
| 4.35 | 0.79 | 0.99 | 0.83 | 1.11 | 1.24 | 1.57 | 1.01 | 1.72 | 2.15 | 0.86 |
| 4.45 | 0.80 | 1.08 | 0.89 | 1.12 | 1.03 | 1.38 | 0.84 | 1.72 | 1.70 | 0.90 |
| 4.55 | 0.81 | 1.03 | 0.97 | 1.18 | 1.23 | 1.18 | 0.73 | 1.60 | 1.27 | 1.02 |
| 4.65 | 0.83 | 1.05 | 1.08 | 1.19 | 1.01 | 0.97 | 0.80 | 1.62 | 1.01 | 1.03 |
| 4.75 | 0.89 | 1.04 | 1.17 | 1.19 | 0.99 | 0.98 | 0.69 | 1.54 | 0.79 | 1.04 |
| 4.85 | 0.92 | 1.06 | 1.22 | 1.17 | 0.93 | 0.75 | 0.78 | 1.40 | 0.68 | 1.13 |
| 4.95 | 0.95 | 1.06 | 1.28 | 1.15 | 0.75 | 0.81 | 0.76 | 1.33 | 0.55 | 1.10 |
| 5.05 | 1.01 | 1.06 | 1.36 | 1.12 | 0.94 | 0.67 | 0.71 | 1.16 | 0.51 | 1.13 |
| 5.15 | 1.04 | 1.04 | 1.34 | 1.10 | 0.79 | 0.54 | 0.80 | 1.25 | 0.47 | 1.18 |
| 5.25 | 1.06 | 0.96 | 1.30 | 1.05 | 0.96 | 0.62 | 0.78 | 1.04 | 0.43 | 1.24 |
| 5.35 | 1.07 | 1.05 | 1.24 | 1.02 | 0.94 | 0.56 | 0.71 | 0.95 | 0.41 | 1.20 |
| 5.45 | 1.10 | 1.07 | 1.16 | 1.03 | 1.04 | 0.56 | 0.77 | 0.91 | 0.41 | 1.21 |
| 5.55 | 1.12 | 1.01 | 1.09 | 1.03 | 0.91 | 0.63 | 0.82 | 0.84 | 0.41 | 1.18 |
| 5.65 | 1.12 | 0.99 | 1.00 | 1.05 | 0.86 | 0.63 | 0.84 | 0.88 | 0.41 | 1.32 |
| 5.75 | 1.11 | 0.95 | 0.93 | 1.03 | 0.95 | 0.67 | 0.87 | 0.79 | 0.44 | 1.27 |
| 5.85 | 1.11 | 0.98 | 0.87 | 1.06 | 1.00 | 0.63 | 0.89 | 0.79 | 0.48 | 1.34 |
| 5.95 | 1.11 | 1.00 | 0.85 | 1.08 | 1.09 | 0.72 | 0.96 | 0.80 | 0.49 | 1.30 |

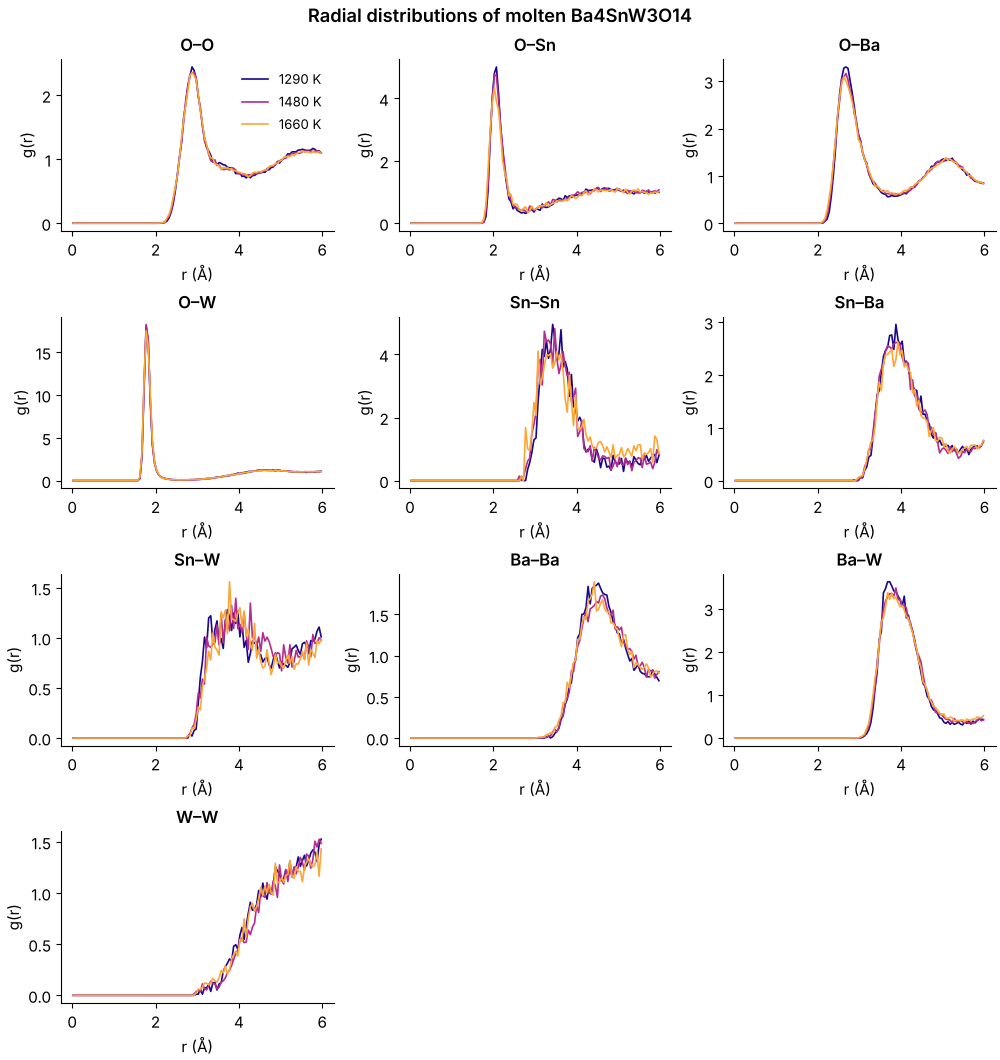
The radial distribution of each pair of elements in molten Ba4SnW3O14, at 1290, 1480 and 1660 K.

The number of neighbours is the integral of 4πr²ρ g(r) out to the minimum after the first peak, on the finer steps. A peak under 0.8 doesn't count, and a pair is left out unless g(r), smoothed, then falls to under 1 and under 0.6 of the peak within the range gathered.

| T (K) | Pair | Peak (Å) | Height | Minimum (Å) | Of the second round the first | Of the first round the second |
| --- | --- | --- | --- | --- | --- | --- |
| 1290 | O–O | 2.88 | 2.4 | 4.20 | 8.87 | 8.87 |
| 1480 | O–O | 2.93 | 2.4 | 4.25 | 8.78 | 8.78 |
| 1660 | O–O | 2.88 | 2.4 | 4.25 | 8.72 | 8.72 |
| 1290 | O–Sn | 2.08 | 5.0 | 2.75 | 0.22 | 3.08 |
| 1480 | O–Sn | 2.02 | 4.8 | 2.75 | 0.22 | 3.06 |
| 1660 | O–Sn | 2.02 | 4.3 | 2.85 | 0.22 | 3.06 |
| 1290 | O–Ba | 2.68 | 3.3 | 3.80 | 2.26 | 7.90 |
| 1480 | O–Ba | 2.68 | 3.2 | 3.95 | 2.34 | 8.19 |
| 1660 | O–Ba | 2.62 | 3.1 | 3.90 | 2.26 | 7.92 |
| 1290 | O–W | 1.78 | 18.1 | 2.75 | 0.95 | 4.42 |
| 1480 | O–W | 1.78 | 18.2 | 2.55 | 0.93 | 4.34 |
| 1660 | O–W | 1.78 | 17.5 | 2.65 | 0.93 | 4.35 |
| 1290 | Sn–Sn | 3.43 | 5.0 | 4.80 | 1.67 | 1.67 |
| 1480 | Sn–Sn | 3.23 | 4.7 | 5.35 | 1.86 | 1.86 |
| 1660 | Sn–Sn | 3.38 | 4.0 | 4.95 | 1.76 | 1.76 |
| 1290 | Sn–Ba | 3.88 | 3.0 | 5.65 | 6.83 | 1.71 |
| 1480 | Sn–Ba | 3.88 | 2.6 | 5.45 | 6.01 | 1.50 |
| 1660 | Sn–Ba | 3.93 | 2.6 | 5.45 | 5.86 | 1.47 |
| 1660 | Sn–W | 3.78 | 1.6 | 4.80 | 2.13 | 0.71 |
| 1290 | Ba–Ba | 4.53 | 1.9 | 5.75 | 6.31 | 6.31 |
| 1660 | Ba–Ba | 4.42 | 1.9 | 5.85 | 6.30 | 6.30 |
| 1290 | Ba–W | 3.73 | 3.6 | 5.50 | 5.25 | 7.01 |
| 1480 | Ba–W | 3.88 | 3.5 | 5.65 | 5.34 | 7.12 |
| 1660 | Ba–W | 3.68 | 3.4 | 5.45 | 5.07 | 6.76 |

## Diffusion

The mean squared displacement of O, in Å²:

| Time (ps) | 1290 K | 1480 K | 1660 K |
| --- | --- | --- | --- |
| 0.1 | 0.40 | 0.48 | 0.54 |
| 0.2 | 0.73 | 0.92 | 1.05 |
| 0.3 | 0.97 | 1.26 | 1.46 |
| 0.4 | 1.16 | 1.53 | 1.82 |
| 0.7 | 1.55 | 2.15 | 2.64 |
| 1.2 | 1.99 | 2.90 | 3.70 |
| 1.9 | 2.55 | 3.80 | 4.91 |
| 3.1 | 3.40 | 5.07 | 6.71 |
| 5.0 | 4.52 | 6.82 | 8.96 |
| 7.5 | 5.71 | 8.80 | 11.32 |
| 10.0 | 6.83 | 10.73 | 13.29 |
| 12.5 | 7.83 | 12.43 | 15.29 |
| 15.0 | 8.72 | 13.92 | 16.93 |
| 17.5 | 9.57 | 15.23 | 18.62 |
| 20.0 | 10.27 | 16.49 | 20.06 |

The mean squared displacement of Sn, in Å²:

| Time (ps) | 1290 K | 1480 K | 1660 K |
| --- | --- | --- | --- |
| 0.1 | 0.18 | 0.21 | 0.24 |
| 0.2 | 0.40 | 0.49 | 0.57 |
| 0.3 | 0.56 | 0.71 | 0.84 |
| 0.4 | 0.66 | 0.87 | 1.06 |
| 0.7 | 0.87 | 1.23 | 1.53 |
| 1.2 | 1.06 | 1.66 | 2.14 |
| 1.9 | 1.34 | 2.16 | 2.94 |
| 3.1 | 1.73 | 2.98 | 4.24 |
| 5.0 | 2.35 | 4.30 | 6.36 |
| 7.5 | 3.21 | 6.05 | 9.05 |
| 10.0 | 3.75 | 7.89 | 11.27 |
| 12.5 | 4.18 | 10.13 | 13.85 |
| 15.0 | 5.10 | 12.06 | 15.12 |
| 17.5 | 5.20 | 13.40 | 17.32 |
| 20.0 | 5.92 | 16.18 | 18.23 |

The mean squared displacement of Ba, in Å²:

| Time (ps) | 1290 K | 1480 K | 1660 K |
| --- | --- | --- | --- |
| 0.1 | 0.18 | 0.21 | 0.23 |
| 0.2 | 0.42 | 0.51 | 0.57 |
| 0.3 | 0.56 | 0.70 | 0.82 |
| 0.4 | 0.66 | 0.85 | 1.01 |
| 0.7 | 0.84 | 1.15 | 1.44 |
| 1.2 | 1.00 | 1.48 | 1.98 |
| 1.9 | 1.22 | 1.85 | 2.67 |
| 3.1 | 1.56 | 2.41 | 3.77 |
| 5.0 | 2.02 | 3.25 | 5.37 |
| 7.5 | 2.59 | 4.24 | 7.48 |
| 10.0 | 3.13 | 5.34 | 9.37 |
| 12.5 | 3.50 | 6.41 | 11.02 |
| 15.0 | 4.08 | 7.47 | 12.44 |
| 17.5 | 4.49 | 8.92 | 14.21 |
| 20.0 | 4.93 | 10.40 | 15.74 |

The mean squared displacement of W, in Å²:

| Time (ps) | 1290 K | 1480 K | 1660 K |
| --- | --- | --- | --- |
| 0.1 | 0.11 | 0.13 | 0.14 |
| 0.2 | 0.30 | 0.35 | 0.40 |
| 0.3 | 0.44 | 0.54 | 0.63 |
| 0.4 | 0.54 | 0.68 | 0.81 |
| 0.7 | 0.70 | 0.94 | 1.20 |
| 1.2 | 0.85 | 1.20 | 1.66 |
| 1.9 | 1.04 | 1.53 | 2.19 |
| 3.1 | 1.36 | 2.03 | 3.01 |
| 5.0 | 1.81 | 2.77 | 4.12 |
| 7.5 | 2.29 | 3.71 | 5.38 |
| 10.0 | 2.84 | 4.78 | 6.56 |
| 12.5 | 3.35 | 5.85 | 7.81 |
| 15.0 | 3.75 | 6.77 | 8.72 |
| 17.5 | 4.29 | 7.70 | 9.72 |
| 20.0 | 4.66 | 8.57 | 10.41 |

D is a sixth of the slope between a tenth and four tenths of the run, with an error from resampling the atoms. The table has it in 10⁻⁵ cm²/s, which is a tenth of an Å²/ps.

| Element | 1290 K | 1480 K | 1660 K |
| --- | --- | --- | --- |
| O | 0.64 ± 0.04 | 1.07 ± 0.07 | 1.23 ± 0.09 |
| Sn | 0.38 ± 0.06 | 1.30 ± 0.39 | 1.33 ± 0.33 |
| Ba | 0.32 ± 0.04 | 0.78 ± 0.11 | 1.13 ± 0.14 |
| W | 0.32 ± 0.05 | 0.65 ± 0.12 | 0.71 ± 0.07 |

## Ionic conductivity

If the ions moved independently with their nominal charges, σ would be Σ N q² D / (V kT), which is 16.02 S/cm when q is in e, D in Å²/ps, V in Å³ and kT in eV. At 1290 K that is 16.02 × (168 × 2² × 0.0640 + 12 × 2² × 0.0382 + 48 × 2² × 0.0321 + 36 × 6² × 0.0321)/(5387 × 0.1112) = 2.48 S/cm. Ions that are bound in a complex move together and carry less. So the second value uses the growth of the squared total dipole, Σ q r, between 1 and 3 ps, in the place of 6 t Σ N q² D. Its error is from five blocks.

| T (K) | Independent (S/cm) | Dipole's growth over 6 t V (e²/Å ps) | Together (S/cm) |
| --- | --- | --- | --- |
| 1290 | 2.48 ± 0.19 | 3.63e-3 ± 7.23e-4 | 0.52 ± 0.10 |
| 1480 | 4.01 ± 0.39 | 6.06e-3 ± 1.73e-3 | 0.76 ± 0.22 |
| 1660 | 4.02 ± 0.23 | 8.46e-3 ± 2.39e-3 | 0.95 ± 0.27 |

## Viscosity

The viscosity is V/kT times the integral of a shear stress's correlation with itself. Five independent shear stresses were followed, each in two halves of the run, and the error is the standard error of those ten. The table has the integral in mPa s against its upper limit.

| Limit (ps) | 1290 K | 1480 K | 1660 K |
| --- | --- | --- | --- |
| 0.2 | 2.22 ± 0.30 | 1.97 ± 0.16 | 1.78 ± 0.10 |
| 0.4 | 3.41 ± 0.59 | 2.63 ± 0.29 | 2.40 ± 0.18 |
| 0.6 | 4.47 ± 0.88 | 3.28 ± 0.41 | 2.96 ± 0.24 |
| 0.8 | 5.29 ± 1.18 | 3.83 ± 0.55 | 3.44 ± 0.27 |
| 1.0 | 6.14 ± 1.45 | 4.38 ± 0.63 | 3.71 ± 0.31 |
| 1.2 | 6.95 ± 1.74 | 4.89 ± 0.72 | 3.85 ± 0.31 |
| 1.4 | 7.66 ± 2.00 | 5.39 ± 0.79 | 3.92 ± 0.30 |
| 1.6 | 8.27 ± 2.24 | 5.82 ± 0.86 | 3.90 ± 0.33 |
| 1.8 | 8.78 ± 2.48 | 6.27 ± 0.94 | 3.84 ± 0.39 |
| 2.0 | 9.35 ± 2.72 | 6.64 ± 1.02 | 3.83 ± 0.42 |
| 2.2 | 9.81 ± 2.91 | 6.90 ± 1.11 | 3.93 ± 0.47 |
| 2.4 | 10.33 ± 3.09 | 7.20 ± 1.16 | 4.14 ± 0.54 |
| 2.6 | 10.75 ± 3.29 | 7.47 ± 1.23 | 4.31 ± 0.59 |
| 2.8 | 11.23 ± 3.47 | 7.76 ± 1.29 | 4.50 ± 0.66 |
| 3.0 | 11.70 ± 3.67 | 8.03 ± 1.33 | 4.59 ± 0.73 |
| 3.2 | 12.10 ± 3.84 | 8.30 ± 1.36 | 4.68 ± 0.80 |
| 3.4 | 12.52 ± 3.99 | 8.56 ± 1.37 | 4.68 ± 0.83 |
| 3.6 | 13.03 ± 4.17 | 8.82 ± 1.45 | 4.73 ± 0.88 |
| 3.8 | 13.50 ± 4.37 | 9.06 ± 1.52 | 4.69 ± 0.92 |
| 4.0 | 14.09 ± 4.59 | 9.17 ± 1.53 | 4.54 ± 0.95 |

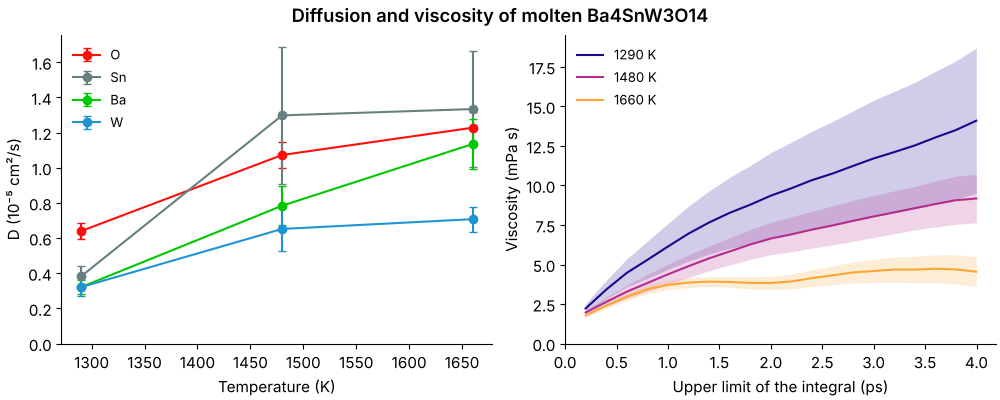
Each element's diffusion coefficient in molten Ba4SnW3O14 against temperature (left), and the Green–Kubo integral of its shear stress with its standard error (right). Its noise grows with the limit, so a viscosity is read from the first stretch that rises by under 15%, if there is one, and leaves out any later drift.

Noise grows with the limit, so the value taken is the mean over the first stretch, from 0.6, 1, 1.4 or 2 ps to twice that, in which the integral rises by under 15%. Half that stretch's change is added to its error in quadrature. Failing such a stretch the last is used, and gives only a lower limit if the rise is larger than the error. At 1290 K it is over 11.67 ± 4.35 mPa s, from 2 to 4 ps. At 1480 K it is over 7.99 ± 1.82 mPa s, from 2 to 4 ps. At 1660 K it is 3.84 ± 0.35 mPa s, from 1 to 2 ps.
